# The electronic structure of K12Mg4Zn3Sn5F36, state by state (part 1 of 2)

The nominal charges in K12Mg4Zn3Sn5F36 are K +1, Mg +2, Zn +2, Sn +2 and F -1. A search with a learned interatomic potential found its low states, of which a few were chosen to stand for the rest. The states were relaxed in DFT (VASP 6.6.1, r²SCAN+rVV10, PAW, a cutoff of 600 eV, no spin-orbit coupling and no U), keeping their symmetry. They were picked by the potential's energies, as the lowest states of the close polymorphs and of some unlike ones, with samples of the orderings, so some low states are left out. The relaxations used a coarser k-mesh than the final energies and bands. A structure is given by its space group, its conventional cell in Å and degrees, and one atom of each site, with its Wyckoff position and fractional coordinates. Wave vectors and meshes refer to the primitive cell that was calculated, which isn't always the one printed. An atom's neighbours are those within 1.2 times the distance of its nearest, with each distance scaled by the two atoms' covalent radii, and any within the sum of those radii.

F1-1, one ordering of polymorph F1, has 60 atoms in the cell that was calculated.
Its relaxation, from the learned potential's structure, with the volume in Å³/atom, the pressure in GPa, the largest force in eV/Å and the energy in meV/atom above the last step's:
15.456 +0.22 0.482 +0.90
15.186 +0.62 0.493 +0.94
15.266 +0.31 0.197 +0.19
15.470 -0.51 0.252 +0.35
15.428 -0.20 0.049 +0.06
15.418 -0.30 0.043 +0.02
15.285 +0.06 0.222 +0.73
15.392 -0.15 0.038 0.00
Relaxed:
P1; a 8.012, b 8.070, c 14.861, α 85.8, β 74.5, γ 89.1
K 0.545 0.280 0.966
K 0.998 0.751 0.942
K 0.545 0.734 0.948
K 0.154 0.790 0.664
K 0.129 0.625 0.191
K 0.298 0.330 0.398
K 0.782 0.831 0.398
K 0.305 0.821 0.395
K 0.662 0.791 0.665
K 0.149 0.292 0.664
K 0.667 0.295 0.662
K 0.794 0.323 0.384
Mg 0.477 0.558 0.528
Mg 0.836 0.025 0.806
Mg 0.977 0.058 0.526
Mg 0.343 0.524 0.800
Zn 0.844 0.517 0.803
Zn 0.474 0.060 0.529
Zn 0.978 0.562 0.519
Sn 0.322 0.033 0.834
Sn 0.029 0.319 0.994
Sn 0.606 0.553 0.185
Sn 0.163 0.096 0.219
Sn 0.754 0.979 0.138
F 0.753 0.003 0.942
F 0.902 0.538 0.663
F 0.199 0.231 0.082
F 0.395 0.027 0.683
F 0.342 0.762 0.815
F 0.838 0.269 0.801
F 0.832 0.773 0.805
F 0.350 0.289 0.782
F 0.081 0.008 0.798
F 0.601 0.025 0.794
F 0.099 0.532 0.796
F 0.581 0.515 0.816
F 0.539 0.563 0.393
F 0.805 0.492 0.943
F 0.767 0.782 0.235
F 0.961 0.497 0.087
F 0.244 0.479 0.938
F 0.050 0.060 0.386
F 0.702 0.747 0.080
F 0.150 0.329 0.261
F 0.899 0.113 0.234
F 0.460 0.509 0.091
F 0.007 0.916 0.085
F 0.414 0.723 0.228
F 0.908 0.044 0.665
F 0.537 0.083 0.391
F 0.419 0.558 0.665
F 0.044 0.599 0.382
F 0.979 0.305 0.519
F 0.475 0.807 0.530
F 0.469 0.309 0.539
F 0.975 0.814 0.530
F 0.724 0.557 0.525
F 0.228 0.558 0.530
F 0.727 0.061 0.530
F 0.220 0.059 0.532
K has 6 to 12 F at 2.53–3.11 Å (uncounted ones from 3.08); Mg has 6 F at 1.93–2.04 Å; Zn has 6 F at 1.97–2.19 Å; Sn has 3 to 5 F at 2.02–2.40 Å (uncounted ones from 2.49).
By those neighbours, the K polyhedra share corners, edges and faces with one another and form a three-dimensional network; the Mg polyhedra share corners with one another and form isolated groups; the Zn polyhedra share corners with one another and form isolated groups; the Sn polyhedra share corners with one another and form isolated groups. All the bonds between cations and anions together form a three-dimensional network.

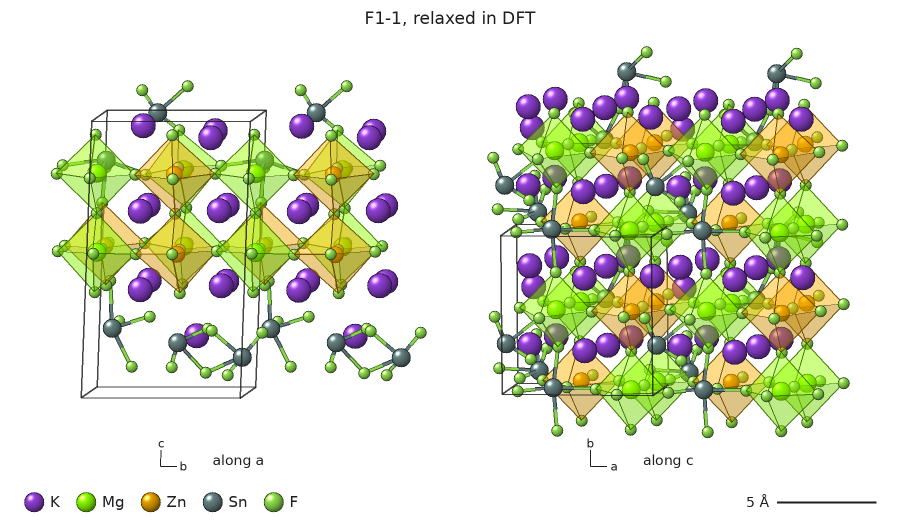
F1-1, relaxed in DFT, seen along a (left) and along c (right), with its conventional cell outlined. Polyhedra are drawn round Mg and Zn, and the bonds of K are left out.

Volume 15.39 Å³/atom. Energy +2.3 meV/atom above DFT's lowest, where the learned potential had 0.0 above its own lowest of these.
On the final k-mesh, 3×3×2, the largest force is 0.041 eV/Å.
The gap is 3.78 eV, and direct to within 0.005 eV.
The valence top lies at k = (0.333, 0.333, 0.500) in the calculated cell's axes, and is 47% F p, 35% Sn s and 12% Sn p. Its inverse masses along x, y and z are 0.11, 0.08 and 0.04 per electron mass.
The conduction bottom lies at k = (0.000, 0.333, 0.000) in the calculated cell's axes, and is 59% Sn p, 23% F p, 7% Sn d and 3% F s. Its inverse masses along x, y and z are 0.01, 0.07 and 0.02 per electron mass.
The relaxation and the bands in r²SCAN+rVV10 took 85.45 CPU core-hours.
In our DFT code, on that code's own k-mesh, r²SCAN without rVV10 gives a gap of 3.81 eV and the hybrid with 39.9% exact exchange 6.37 eV. That share is 1/ε∞, with ε∞ = 2.51 from r²SCAN's linear response for S103, since this one's own ε∞ wasn't calculated. Adding the shift gives 6.34 eV.
The density of states per eV and atom, smeared by 0.1 eV, against the energy in eV from the valence top. An orbital's share counts only what lies in the atoms' spheres. Energies with no states are left out. Columns: total, F p, Zn d, Sn p.
-7.6: 0.06 0.03 0.00 0.00
-7.4: 0.23 0.11 0.00 0.00
-7.2: 0.11 0.05 0.00 0.00
-7.0: 0.10 0.05 0.00 0.00
-6.8: 0.10 0.05 0.00 0.00
-6.6: 0.10 0.05 0.00 0.00
-6.4: 0.14 0.06 0.00 0.00
-6.2: 0.12 0.07 0.01 0.00
-6.0: 0.25 0.14 0.04 0.00
-5.8: 0.35 0.18 0.09 0.00
-5.6: 0.35 0.17 0.11 0.00
-5.4: 0.45 0.25 0.09 0.02
-5.2: 0.43 0.25 0.07 0.01
-5.0: 0.59 0.31 0.13 0.01
-4.8: 1.24 0.61 0.35 0.02
-4.6: 1.19 0.60 0.32 0.02
-4.4: 0.74 0.43 0.13 0.01
-4.2: 0.94 0.64 0.07 0.01
-4.0: 0.91 0.65 0.04 0.01
-3.8: 0.97 0.71 0.04 0.01
-3.6: 1.01 0.74 0.04 0.01
-3.4: 1.25 0.92 0.06 0.00
-3.2: 1.32 0.98 0.07 0.00
-3.0: 1.54 1.14 0.11 0.00
-2.8: 1.74 1.29 0.14 0.00
-2.6: 1.37 1.05 0.09 0.00
-2.4: 0.64 0.50 0.03 0.00
-2.2: 0.80 0.61 0.04 0.00
-2.0: 0.61 0.43 0.08 0.00
-1.8: 0.44 0.24 0.16 0.00
-1.6: 0.24 0.13 0.07 0.00
-1.4: 0.19 0.09 0.03 0.01
-1.2: 0.15 0.07 0.05 0.00
-1.0: 0.09 0.03 0.00 0.01
-0.8: 0.11 0.04 0.00 0.01
-0.6: 0.17 0.06 0.00 0.02
-0.4: 0.11 0.04 0.00 0.01
-0.2: 0.04 0.01 0.00 0.00
0.0: 0.13 0.04 0.00 0.01
0.2: 0.01 0.00 0.00 0.00
3.6: 0.02 0.00 0.00 0.01
3.8: 0.13 0.01 0.00 0.04
4.0: 0.02 0.00 0.00 0.00
4.2: 0.07 0.01 0.00 0.02
4.4: 0.09 0.01 0.00 0.02
4.6: 0.09 0.01 0.00 0.02
4.8: 0.15 0.01 0.00 0.03
5.0: 0.11 0.01 0.00 0.03
5.2: 0.15 0.01 0.00 0.04
5.4: 0.18 0.02 0.00 0.04
5.6: 0.17 0.02 0.00 0.04
5.8: 0.21 0.02 0.00 0.05
6.0: 0.20 0.02 0.00 0.05

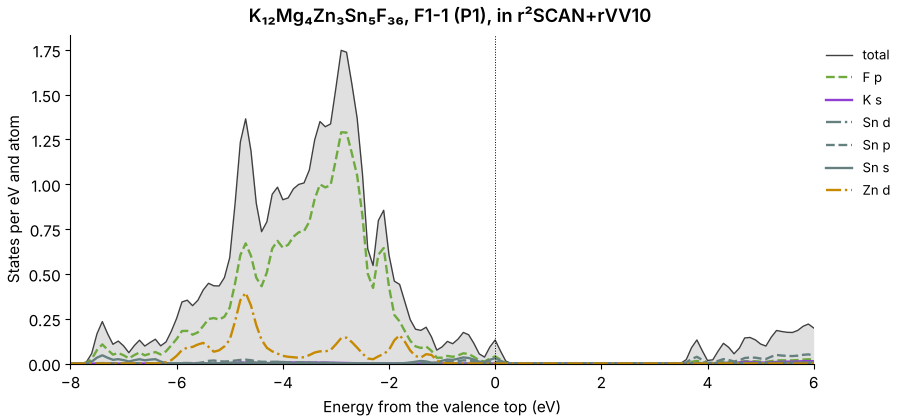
Density of states of F1-1, smeared by 0.1 eV. The gap on the k-mesh is 3.78 eV. The valence top has most weight on F p, and the conduction bottom on Sn p. No bands along a path were calculated for this cell of 60 atoms.

F1-10, an ordering of polymorph F1, has 60 atoms in the cell that was calculated.
Its relaxation, from the learned potential's structure, with the volume in Å³/atom, the pressure in GPa, the largest force in eV/Å and the energy in meV/atom above the last step's:
15.468 +0.21 0.474 +0.92
15.195 +0.82 0.490 +1.03
15.335 +0.07 0.069 +0.11
15.370 -0.06 0.078 +0.07
15.381 -0.15 0.046 +0.03
15.345 -0.03 0.032 0.00
Relaxed:
P1; a 7.999, b 8.073, c 14.832, α 85.9, β 74.5, γ 89.1
K 0.543 0.283 0.966
K 0.997 0.752 0.943
K 0.545 0.735 0.948
K 0.157 0.791 0.664
K 0.127 0.625 0.193
K 0.298 0.330 0.398
K 0.785 0.830 0.398
K 0.305 0.820 0.395
K 0.663 0.792 0.665
K 0.152 0.290 0.664
K 0.668 0.294 0.662
K 0.798 0.324 0.383
Mg 0.847 0.519 0.801
Mg 0.979 0.058 0.525
Mg 0.343 0.525 0.801
Mg 0.978 0.562 0.523
Zn 0.479 0.558 0.526
Zn 0.836 0.028 0.808
Zn 0.477 0.060 0.527
Sn 0.324 0.033 0.835
Sn 0.025 0.321 0.993
Sn 0.606 0.551 0.185
Sn 0.163 0.095 0.217
Sn 0.750 0.978 0.142
F 0.745 0.005 0.946
F 0.903 0.539 0.663
F 0.198 0.232 0.082
F 0.393 0.029 0.683
F 0.341 0.762 0.816
F 0.841 0.277 0.800
F 0.833 0.765 0.805
F 0.352 0.289 0.784
F 0.085 0.005 0.799
F 0.600 0.024 0.790
F 0.098 0.530 0.794
F 0.586 0.517 0.815
F 0.542 0.563 0.389
F 0.809 0.492 0.939
F 0.772 0.778 0.235
F 0.960 0.498 0.087
F 0.243 0.481 0.938
F 0.051 0.060 0.385
F 0.702 0.746 0.080
F 0.154 0.327 0.260
F 0.898 0.114 0.234
F 0.458 0.511 0.090
F 0.004 0.921 0.084
F 0.416 0.723 0.229
F 0.913 0.044 0.663
F 0.540 0.083 0.388
F 0.422 0.559 0.666
F 0.046 0.595 0.386
F 0.981 0.309 0.520
F 0.477 0.812 0.530
F 0.471 0.305 0.539
F 0.976 0.810 0.530
F 0.733 0.558 0.525
F 0.221 0.557 0.530
F 0.730 0.061 0.529
F 0.223 0.059 0.530
K has 6 to 12 F at 2.52–3.09 Å (uncounted ones from 3.09); Mg has 6 F at 1.93–2.04 Å; Zn has 6 F at 1.96–2.22 Å; Sn has 3 to 5 F at 2.02–2.42 Å (uncounted ones from 2.46).
By those neighbours, the K polyhedra share corners, edges and faces with one another and form a three-dimensional network; the Mg polyhedra share corners with one another and form sheets; the Zn polyhedra share corners with one another and form isolated groups and chains; the Sn polyhedra share corners with one another and form isolated groups. All the bonds between cations and anions together form a three-dimensional network.

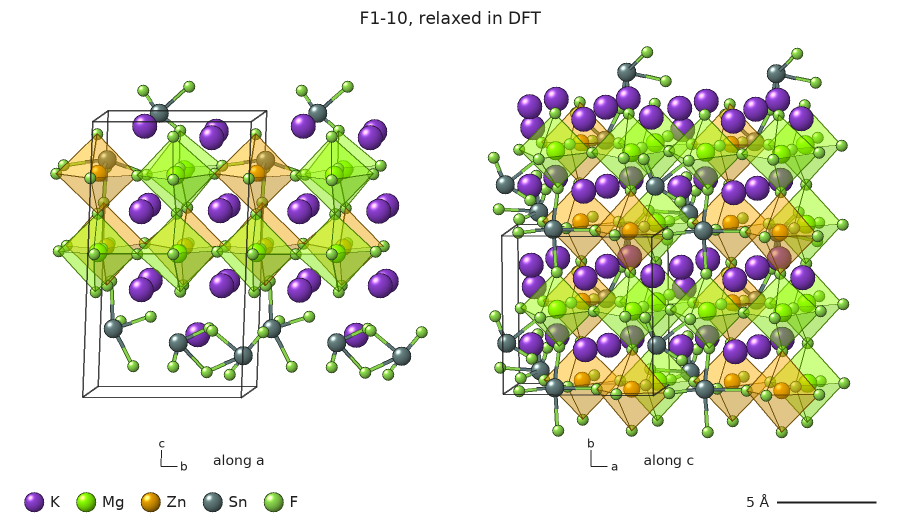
F1-10, relaxed in DFT, seen along a (left) and along c (right), with its conventional cell outlined. Polyhedra are drawn round Mg and Zn, and the bonds of K are left out.

Volume 15.35 Å³/atom. Energy +3.2 meV/atom above DFT's lowest, where the learned potential had +0.4 above its own lowest of these.
On the final k-mesh, 3×3×2, the largest force is 0.031 eV/Å.
The gap is 3.77 eV, and the smallest direct one 3.78 eV.
The valence top lies at k = (0.000, 0.000, 0.500) in the calculated cell's axes, and is 46% F p, 32% Sn s, 12% Sn p and 4% Zn d. Its inverse masses along x, y and z are 0.20, 0.03 and 0.02 per electron mass.
The conduction bottom lies at k = (0.000, 0.333, 0.000) in the calculated cell's axes, and is 59% Sn p, 23% F p, 7% Sn d and 3% F s. Its inverse masses along x, y and z are 0.02, 0.04 and 0.01 per electron mass.
The relaxation and the bands in r²SCAN+rVV10 took 66.95 CPU core-hours.
In our DFT code, on that code's own k-mesh, r²SCAN without rVV10 gives a gap of 3.79 eV and the hybrid with 39.9% exact exchange 6.39 eV. That share is 1/ε∞, with ε∞ = 2.51 from r²SCAN's linear response for S103, since this one's own ε∞ wasn't calculated. Adding the shift gives 6.37 eV.
The density of states per eV and atom, smeared by 0.1 eV, against the energy in eV from the valence top. An orbital's share counts only what lies in the atoms' spheres. Energies with no states are left out. Columns: total, F p, Zn d, Sn p.
-7.8: 0.04 0.02 0.00 0.00
-7.6: 0.13 0.06 0.00 0.00
-7.4: 0.16 0.07 0.00 0.00
-7.2: 0.09 0.04 0.00 0.00
-7.0: 0.09 0.04 0.00 0.00
-6.8: 0.10 0.05 0.00 0.00
-6.6: 0.14 0.07 0.01 0.00
-6.4: 0.25 0.13 0.02 0.01
-6.2: 0.12 0.06 0.02 0.00
-6.0: 0.14 0.08 0.03 0.00
-5.8: 0.31 0.16 0.07 0.00
-5.6: 0.32 0.17 0.08 0.00
-5.4: 0.47 0.25 0.10 0.01
-5.2: 0.48 0.25 0.11 0.01
-5.0: 0.77 0.41 0.18 0.01
-4.8: 1.00 0.52 0.24 0.02
-4.6: 1.14 0.59 0.29 0.02
-4.4: 0.73 0.43 0.13 0.01
-4.2: 0.85 0.56 0.07 0.01
-4.0: 0.91 0.65 0.04 0.01
-3.8: 1.01 0.73 0.04 0.01
-3.6: 1.17 0.84 0.06 0.01
-3.4: 1.34 0.96 0.09 0.00
-3.2: 1.36 1.00 0.09 0.00
-3.0: 1.52 1.13 0.11 0.00
-2.8: 1.66 1.24 0.13 0.00
-2.6: 1.21 0.93 0.08 0.00
-2.4: 0.99 0.75 0.06 0.00
-2.2: 0.66 0.49 0.05 0.00
-2.0: 0.54 0.38 0.06 0.00
-1.8: 0.27 0.15 0.08 0.00
-1.6: 0.30 0.15 0.10 0.00
-1.4: 0.25 0.12 0.07 0.01
-1.2: 0.13 0.06 0.03 0.00
-1.0: 0.09 0.03 0.01 0.01
-0.8: 0.13 0.04 0.00 0.01
-0.6: 0.17 0.06 0.00 0.02
-0.4: 0.12 0.04 0.00 0.01
-0.2: 0.05 0.01 0.00 0.00
0.0: 0.13 0.04 0.00 0.01
0.2: 0.01 0.00 0.00 0.00
3.6: 0.03 0.00 0.00 0.01
3.8: 0.13 0.01 0.00 0.04
4.0: 0.01 0.00 0.00 0.00
4.2: 0.08 0.01 0.00 0.02
4.4: 0.08 0.01 0.00 0.02
4.6: 0.10 0.01 0.00 0.02
4.8: 0.15 0.01 0.00 0.03
5.0: 0.11 0.01 0.00 0.03
5.2: 0.15 0.01 0.00 0.04
5.4: 0.18 0.02 0.00 0.05
5.6: 0.19 0.02 0.00 0.05
5.8: 0.21 0.02 0.00 0.05
6.0: 0.15 0.02 0.00 0.04

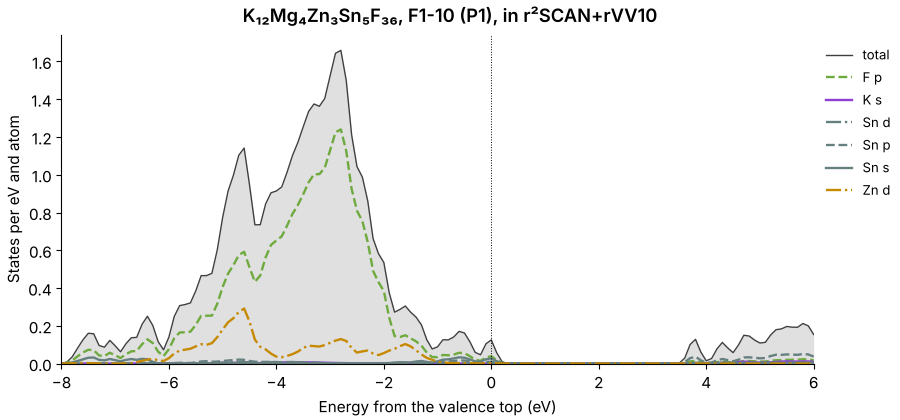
Density of states of F1-10, smeared by 0.1 eV. The gap on the k-mesh is 3.77 eV. The valence top has most weight on F p, and the conduction bottom on Sn p. No bands along a path were calculated for this cell of 60 atoms.

F1-14, an ordering of polymorph F1, has 60 atoms in the cell that was calculated.
Relaxed:
P1; a 7.990, b 8.060, c 14.836, α 86.3, β 74.4, γ 89.2
K 0.542 0.285 0.968
K 0.998 0.754 0.944
K 0.540 0.734 0.951
K 0.153 0.791 0.664
K 0.130 0.619 0.196
K 0.303 0.326 0.397
K 0.782 0.828 0.399
K 0.305 0.821 0.396
K 0.664 0.791 0.665
K 0.148 0.291 0.664
K 0.669 0.295 0.662
K 0.795 0.319 0.384
Mg 0.478 0.556 0.528
Mg 0.343 0.526 0.800
Mg 0.474 0.058 0.532
Mg 0.979 0.560 0.521
Zn 0.844 0.521 0.803
Zn 0.833 0.027 0.811
Zn 0.979 0.058 0.524
Sn 0.324 0.035 0.835
Sn 0.027 0.323 0.993
Sn 0.609 0.554 0.186
Sn 0.160 0.091 0.213
Sn 0.744 0.982 0.142
F 0.739 0.007 0.949
F 0.904 0.539 0.662
F 0.202 0.235 0.080
F 0.393 0.030 0.680
F 0.344 0.765 0.814
F 0.839 0.275 0.802
F 0.828 0.770 0.808
F 0.348 0.290 0.783
F 0.084 0.005 0.800
F 0.600 0.028 0.788
F 0.100 0.535 0.795
F 0.580 0.516 0.817
F 0.541 0.563 0.393
F 0.806 0.494 0.944
F 0.775 0.785 0.234
F 0.964 0.500 0.088
F 0.244 0.484 0.938
F 0.050 0.056 0.382
F 0.704 0.747 0.080
F 0.163 0.321 0.259
F 0.897 0.126 0.230
F 0.458 0.512 0.093
F 0.000 0.933 0.082
F 0.420 0.728 0.229
F 0.912 0.044 0.665
F 0.540 0.078 0.395
F 0.421 0.557 0.665
F 0.046 0.593 0.385
F 0.981 0.312 0.519
F 0.475 0.809 0.531
F 0.471 0.305 0.539
F 0.976 0.805 0.530
F 0.729 0.556 0.525
F 0.225 0.556 0.530
F 0.720 0.059 0.532
F 0.228 0.059 0.531
K has 6 to 12 F at 2.52–3.08 Å; Mg has 6 F at 1.93–2.12 Å; Zn has 6 F at 1.97–2.08 Å; Sn has 3 to 5 F at 2.02–2.42 Å (uncounted ones from 2.46).
By those neighbours, the K polyhedra share corners, edges and faces with one another and form a three-dimensional network; the Mg polyhedra share corners with one another and form sheets; the Zn polyhedra share corners with one another and form chains; the Sn polyhedra share corners with one another and form isolated groups. All the bonds between cations and anions together form a three-dimensional network.
Volume 15.31 Å³/atom. Energy +4.1 meV/atom above DFT's lowest, where the learned potential had +0.9 above its own lowest of these.
On the final k-mesh, 3×3×2, the largest force is 0.043 eV/Å.
The gap is 3.78 eV, and the smallest direct one 3.79 eV.
The valence top lies at k = (0.000, 0.000, 0.500) in the calculated cell's axes, and is 47% F p, 32% Sn s, 12% Sn p and 4% Zn d. Its inverse masses along x, y and z are 0.23, 0.10 and 0.02 per electron mass.
The conduction bottom lies at k = (0.000, 0.333, 0.000) in the calculated cell's axes, and is 59% Sn p, 23% F p, 7% Sn d and 3% F s. Its inverse masses along x, y and z are 0.07, 0.02 and 0.01 per electron mass.
The relaxation and the bands in r²SCAN+rVV10 took 64.8 CPU core-hours.
In our DFT code, on that code's own k-mesh, r²SCAN without rVV10 gives a gap of 3.81 eV and the hybrid with 39.9% exact exchange 6.41 eV. That share is 1/ε∞, with ε∞ = 2.51 from r²SCAN's linear response for S103, since this one's own ε∞ wasn't calculated. Adding the shift gives 6.38 eV.

F1-2, an ordering of polymorph F1, has 60 atoms in the cell that was calculated.
Its relaxation, from the learned potential's structure, with the volume in Å³/atom, the pressure in GPa, the largest force in eV/Å and the energy in meV/atom above the last step's:
15.469 +0.20 0.477 +0.89
15.204 +0.83 0.491 +0.94
15.341 +0.06 0.077 +0.08
15.355 -0.03 0.070 +0.02
15.363 -0.06 0.029 0.00
Relaxed:
P1; a 8.006, b 8.061, c 14.853, α 86.3, β 74.5, γ 89.1
K 0.545 0.283 0.965
K 0.998 0.753 0.943
K 0.544 0.736 0.949
K 0.155 0.790 0.664
K 0.130 0.618 0.195
K 0.301 0.326 0.398
K 0.783 0.825 0.399
K 0.304 0.818 0.395
K 0.662 0.790 0.665
K 0.150 0.289 0.664
K 0.668 0.293 0.662
K 0.796 0.319 0.384
Mg 0.478 0.556 0.528
Mg 0.835 0.026 0.808
Mg 0.343 0.526 0.799
Mg 0.978 0.558 0.521
Zn 0.845 0.519 0.802
Zn 0.978 0.055 0.525
Zn 0.475 0.058 0.529
Sn 0.323 0.034 0.835
Sn 0.029 0.321 0.992
Sn 0.608 0.554 0.184
Sn 0.162 0.091 0.213
Sn 0.747 0.983 0.141
F 0.749 0.005 0.944
F 0.903 0.537 0.662
F 0.203 0.233 0.080
F 0.393 0.027 0.683
F 0.342 0.763 0.815
F 0.838 0.270 0.801
F 0.832 0.774 0.805
F 0.351 0.289 0.783
F 0.080 0.009 0.800
F 0.602 0.025 0.793
F 0.100 0.532 0.794
F 0.581 0.518 0.816
F 0.541 0.561 0.393
F 0.806 0.494 0.942
F 0.772 0.786 0.234
F 0.963 0.499 0.087
F 0.244 0.483 0.938
F 0.050 0.055 0.382
F 0.703 0.749 0.080
F 0.166 0.322 0.258
F 0.898 0.125 0.230
F 0.460 0.511 0.091
F 0.002 0.929 0.083
F 0.416 0.724 0.229
F 0.909 0.041 0.667
F 0.540 0.079 0.390
F 0.421 0.557 0.665
F 0.044 0.590 0.385
F 0.981 0.310 0.520
F 0.476 0.805 0.530
F 0.471 0.308 0.539
F 0.975 0.803 0.530
F 0.728 0.555 0.526
F 0.225 0.555 0.530
F 0.724 0.058 0.531
F 0.225 0.057 0.531
K has 5 to 12 F at 2.52–3.08 Å (uncounted ones from 3.08); Mg has 6 F at 1.93–2.04 Å; Zn has 6 F at 1.98–2.21 Å; Sn has 3 to 5 F at 2.02–2.38 Å (uncounted ones from 2.43).
By those neighbours, the K polyhedra share corners, edges and faces with one another and form a three-dimensional network; the Mg polyhedra share corners with one another and form isolated groups and chains; the Zn polyhedra share corners with one another and form isolated groups and chains; the Sn polyhedra share corners with one another and form isolated groups. All the bonds between cations and anions together form a three-dimensional network.

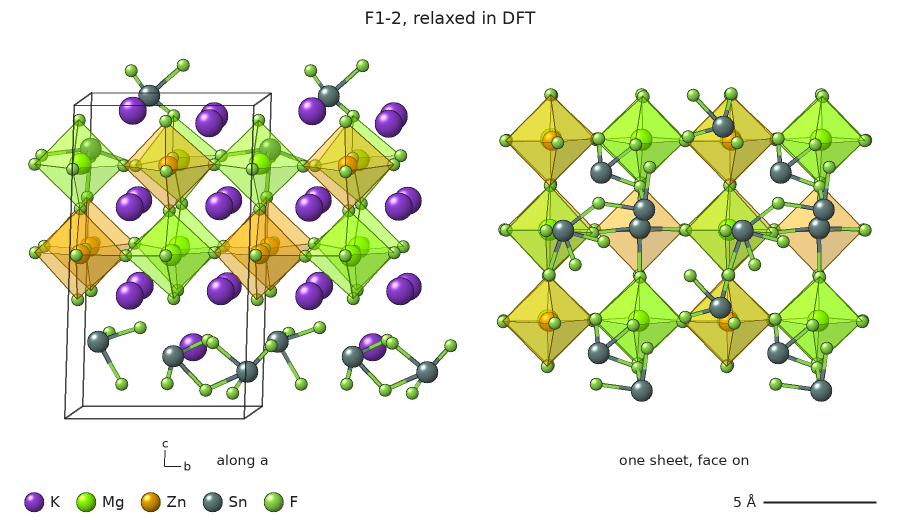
F1-2, relaxed in DFT, seen along a (left) and as one sheet, face on (right), with its conventional cell outlined. Polyhedra are drawn round Mg and Zn, and the bonds of K are left out.

Volume 15.36 Å³/atom. Energy +2.6 meV/atom above DFT's lowest, where the learned potential had 0.0 above its own lowest of these.
On the final k-mesh, 3×3×2, the largest force is 0.023 eV/Å.
The gap is 3.79 eV, and the smallest direct one 3.80 eV.
The valence top lies at k = (0.333, 0.333, 0.500) in the calculated cell's axes, and is 47% F p, 35% Sn s and 12% Sn p. Its inverse masses along x, y and z are 0.11, 0.09 and 0.03 per electron mass.
The conduction bottom lies at k = (0.000, 0.333, 0.000) in the calculated cell's axes, and is 59% Sn p, 23% F p, 7% Sn d and 3% F s. Its inverse masses along x, y and z are 0.07, 0.03 and 0.01 per electron mass.
The relaxation and the bands in r²SCAN+rVV10 took 52.22 CPU core-hours.
In our DFT code, on that code's own k-mesh, r²SCAN without rVV10 gives a gap of 3.82 eV and the hybrid with 39.9% exact exchange 6.39 eV. That share is 1/ε∞, with ε∞ = 2.51 from r²SCAN's linear response for S103, since this one's own ε∞ wasn't calculated. Adding the shift gives 6.36 eV.
The density of states per eV and atom, smeared by 0.1 eV, against the energy in eV from the valence top. An orbital's share counts only what lies in the atoms' spheres. Energies with no states are left out. Columns: total, F p, Zn d.
-7.6: 0.04 0.02 0.00
-7.4: 0.23 0.10 0.00
-7.2: 0.11 0.05 0.00
-7.0: 0.11 0.05 0.00
-6.8: 0.12 0.06 0.01
-6.6: 0.14 0.07 0.01
-6.4: 0.22 0.11 0.02
-6.2: 0.05 0.03 0.01
-6.0: 0.19 0.11 0.03
-5.8: 0.36 0.18 0.09
-5.6: 0.41 0.21 0.12
-5.4: 0.43 0.23 0.10
-5.2: 0.51 0.28 0.11
-5.0: 0.73 0.36 0.20
-4.8: 1.06 0.51 0.30
-4.6: 1.08 0.56 0.28
-4.4: 0.70 0.42 0.11
-4.2: 0.87 0.60 0.06
-4.0: 0.93 0.66 0.04
-3.8: 1.01 0.73 0.04
-3.6: 0.91 0.67 0.03
-3.4: 1.24 0.91 0.06
-3.2: 1.45 1.06 0.09
-3.0: 1.55 1.14 0.12
-2.8: 1.76 1.29 0.17
-2.6: 1.47 1.13 0.09
-2.4: 0.67 0.52 0.04
-2.2: 0.71 0.55 0.03
-2.0: 0.69 0.50 0.06
-1.8: 0.31 0.17 0.10
-1.6: 0.31 0.16 0.11
-1.4: 0.19 0.09 0.04
-1.2: 0.11 0.05 0.02
-1.0: 0.08 0.03 0.00
-0.8: 0.11 0.04 0.00
-0.6: 0.18 0.06 0.00
-0.4: 0.12 0.04 0.00
-0.2: 0.04 0.01 0.00
0.0: 0.13 0.04 0.00
0.2: 0.01 0.00 0.00
3.6: 0.02 0.00 0.00
3.8: 0.13 0.02 0.00
4.0: 0.02 0.00 0.00
4.2: 0.04 0.00 0.00
4.4: 0.11 0.01 0.00
4.6: 0.10 0.01 0.00
4.8: 0.12 0.01 0.00
5.0: 0.13 0.01 0.00
5.2: 0.15 0.01 0.00
5.4: 0.18 0.02 0.00
5.6: 0.20 0.02 0.00
5.8: 0.18 0.02 0.00
6.0: 0.19 0.02 0.00

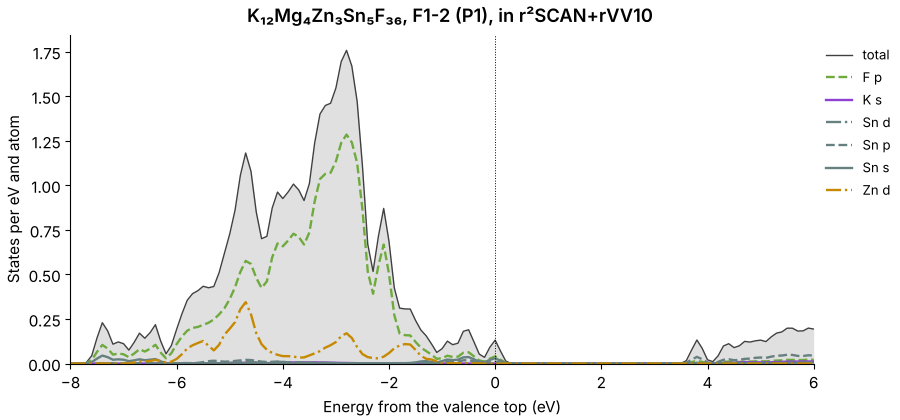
Density of states of F1-2, smeared by 0.1 eV. The gap on the k-mesh is 3.79 eV. The valence top has most weight on F p, and the conduction bottom on Sn p. No bands along a path were calculated for this cell of 60 atoms.

F1-7, an ordering of polymorph F1, has 60 atoms in the cell that was calculated.
Its relaxation, from the learned potential's structure, with the volume in Å³/atom, the pressure in GPa, the largest force in eV/Å and the energy in meV/atom above the last step's:
15.473 +0.18 0.482 +0.95
15.204 +0.83 0.493 +1.00
15.337 +0.01 0.074 +0.09
15.328 +0.02 0.068 +0.03
15.347 -0.10 0.035 0.00
Relaxed:
P1; a 8.007, b 8.071, c 14.825, α 85.9, β 74.5, γ 89.1
K 0.544 0.281 0.967
K 0.998 0.752 0.943
K 0.546 0.737 0.948
K 0.156 0.789 0.664
K 0.129 0.624 0.191
K 0.298 0.329 0.398
K 0.785 0.831 0.399
K 0.305 0.820 0.395
K 0.663 0.791 0.665
K 0.151 0.290 0.664
K 0.668 0.294 0.662
K 0.797 0.322 0.384
Mg 0.845 0.517 0.803
Mg 0.836 0.026 0.806
Mg 0.978 0.057 0.527
Mg 0.342 0.524 0.801
Zn 0.479 0.558 0.527
Zn 0.476 0.060 0.528
Zn 0.979 0.561 0.521
Sn 0.323 0.033 0.835
Sn 0.024 0.320 0.993
Sn 0.605 0.552 0.185
Sn 0.163 0.095 0.217
Sn 0.751 0.979 0.141
F 0.751 0.004 0.943
F 0.900 0.537 0.665
F 0.197 0.232 0.082
F 0.394 0.026 0.684
F 0.339 0.761 0.817
F 0.839 0.272 0.801
F 0.835 0.768 0.805
F 0.353 0.289 0.783
F 0.080 0.009 0.800
F 0.602 0.023 0.793
F 0.097 0.528 0.795
F 0.586 0.517 0.816
F 0.541 0.562 0.389
F 0.807 0.492 0.940
F 0.768 0.779 0.235
F 0.958 0.497 0.088
F 0.242 0.479 0.939
F 0.051 0.060 0.386
F 0.702 0.747 0.080
F 0.153 0.328 0.260
F 0.898 0.112 0.235
F 0.458 0.511 0.090
F 0.006 0.919 0.086
F 0.415 0.724 0.228
F 0.910 0.043 0.665
F 0.539 0.083 0.389
F 0.421 0.560 0.667
F 0.047 0.598 0.382
F 0.980 0.304 0.520
F 0.477 0.812 0.530
F 0.469 0.304 0.540
F 0.975 0.813 0.531
F 0.729 0.556 0.524
F 0.224 0.556 0.531
F 0.729 0.061 0.530
F 0.222 0.058 0.531
K has 7 to 12 F at 2.52–3.11 Å (uncounted ones from 3.16); Mg has 6 F at 1.93–2.08 Å; Zn has 6 F at 1.96–2.22 Å; Sn has 3 to 5 F at 2.02–2.42 Å (uncounted ones from 2.46).
By those neighbours, the K polyhedra share corners, edges and faces with one another and form a three-dimensional network; the Mg polyhedra share corners with one another and form sheets; the Zn polyhedra share corners with one another and form sheets; the Sn polyhedra share corners with one another and form isolated groups. All the bonds between cations and anions together form a three-dimensional network.

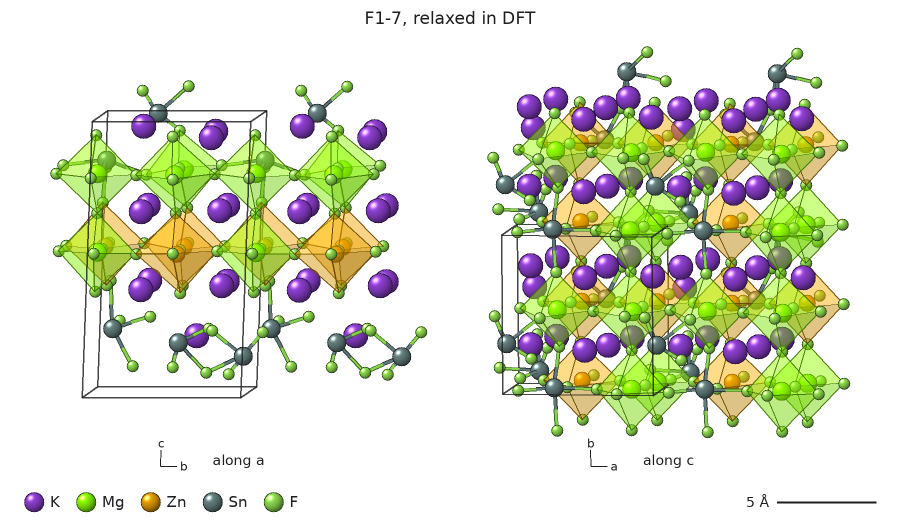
F1-7, relaxed in DFT, seen along a (left) and along c (right), with its conventional cell outlined. Polyhedra are drawn round Mg and Zn, and the bonds of K are left out.

Volume 15.35 Å³/atom. Energy +2.5 meV/atom above DFT's lowest, where the learned potential had +0.2 above its own lowest of these.
On the final k-mesh, 3×3×2, the largest force is 0.030 eV/Å.
The gap is 3.79 eV, and direct to within 0.005 eV.
The valence top lies at k = (0.333, 0.333, 0.500) in the calculated cell's axes, and is 47% F p, 35% Sn s and 12% Sn p. Its inverse masses along x, y and z are 0.09, 0.07 and 0.02 per electron mass.
The conduction bottom lies at k = (0.000, 0.333, 0.000) in the calculated cell's axes, and is 59% Sn p, 23% F p, 7% Sn d and 3% F s. Its inverse masses along x, y and z are 0.01, 0.05 and 0.02 per electron mass.
The relaxation and the bands in r²SCAN+rVV10 took 54.28 CPU core-hours.
In our DFT code, on that code's own k-mesh, r²SCAN without rVV10 gives a gap of 3.81 eV and the hybrid with 39.9% exact exchange 6.39 eV. That share is 1/ε∞, with ε∞ = 2.51 from r²SCAN's linear response for S103, since this one's own ε∞ wasn't calculated. Adding the shift gives 6.36 eV.
The density of states per eV and atom, smeared by 0.1 eV, against the energy in eV from the valence top. An orbital's share counts only what lies in the atoms' spheres. Energies with no states are left out. Columns: total, F p, Zn d.
-7.6: 0.03 0.02 0.00
-7.4: 0.23 0.10 0.00
-7.2: 0.11 0.05 0.00
-7.0: 0.11 0.05 0.00
-6.8: 0.09 0.04 0.00
-6.6: 0.18 0.09 0.01
-6.4: 0.22 0.10 0.02
-6.2: 0.15 0.07 0.04
-6.0: 0.16 0.08 0.04
-5.8: 0.19 0.11 0.04
-5.6: 0.34 0.19 0.07
-5.4: 0.54 0.30 0.12
-5.2: 0.40 0.22 0.08
-5.0: 0.73 0.38 0.18
-4.8: 0.93 0.48 0.23
-4.6: 1.09 0.57 0.27
-4.4: 0.77 0.43 0.15
-4.2: 0.97 0.61 0.14
-4.0: 0.92 0.65 0.04
-3.8: 0.98 0.71 0.03
-3.6: 1.17 0.85 0.06
-3.4: 1.25 0.92 0.07
-3.2: 1.33 0.99 0.07
-3.0: 1.46 1.09 0.10
-2.8: 1.80 1.33 0.16
-2.6: 1.36 1.01 0.13
-2.4: 0.87 0.68 0.05
-2.2: 0.86 0.65 0.06
-2.0: 0.51 0.37 0.06
-1.8: 0.10 0.06 0.03
-1.6: 0.26 0.13 0.08
-1.4: 0.26 0.12 0.07
-1.2: 0.18 0.08 0.06
-1.0: 0.13 0.05 0.03
-0.8: 0.13 0.05 0.01
-0.6: 0.16 0.05 0.00
-0.4: 0.13 0.05 0.00
-0.2: 0.05 0.02 0.00
0.0: 0.13 0.04 0.00
0.2: 0.01 0.00 0.00
3.6: 0.02 0.00 0.00
3.8: 0.13 0.01 0.00
4.0: 0.02 0.00 0.00
4.2: 0.06 0.01 0.00
4.4: 0.10 0.01 0.00
4.6: 0.07 0.01 0.00
4.8: 0.14 0.01 0.00
5.0: 0.13 0.01 0.00
5.2: 0.14 0.01 0.00
5.4: 0.19 0.02 0.00
5.6: 0.19 0.02 0.00
5.8: 0.18 0.02 0.00
6.0: 0.20 0.02 0.00

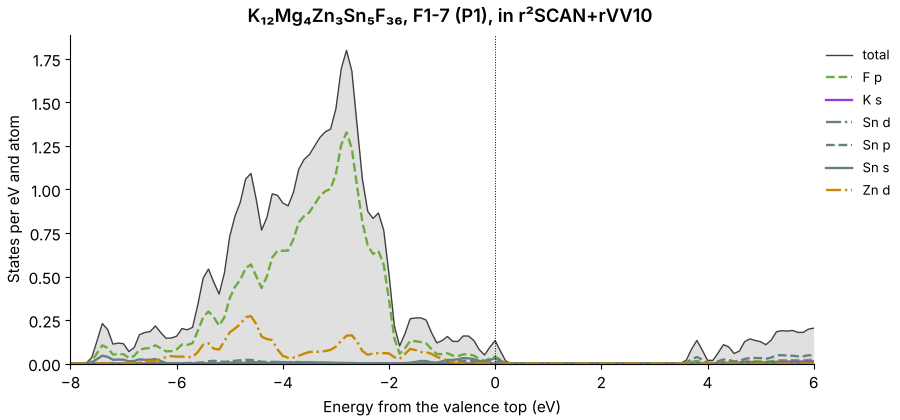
Density of states of F1-7, smeared by 0.1 eV. The gap on the k-mesh is 3.79 eV. The valence top has most weight on F p, and the conduction bottom on Sn p. No bands along a path were calculated for this cell of 60 atoms.

F1-SQS, a special quasirandom structure of polymorph F1, has 60 atoms in the cell that was calculated.
Relaxed:
P1; a 8.134, b 8.272, c 14.803, α 92.4, β 104.9, γ 90.3
K 0.550 0.755 0.994
K 0.934 0.190 0.990
K 0.453 0.272 0.964
K 0.864 0.223 0.673
K 0.794 0.450 0.174
K 0.668 0.772 0.359
K 0.183 0.108 0.369
K 0.649 0.196 0.324
K 0.307 0.232 0.661
K 0.843 0.738 0.662
K 0.303 0.727 0.652
K 0.228 0.550 0.310
Mg 0.530 0.973 0.535
Mg 0.643 0.951 0.807
Mg 0.028 0.621 0.028
Mg 0.956 0.853 0.219
Zn 0.024 0.978 0.539
Zn 0.148 0.499 0.811
Zn 0.381 0.383 0.153
Sn 0.523 0.455 0.511
Sn 0.170 0.983 0.840
Sn 0.653 0.461 0.816
Sn 0.959 0.466 0.459
Sn 0.293 0.989 0.151
F 0.138 0.826 0.028
F 0.124 0.474 0.676
F 0.879 0.726 0.103
F 0.602 0.950 0.672
F 0.657 0.028 0.931
F 0.130 0.740 0.788
F 0.173 0.252 0.811
F 0.660 0.716 0.817
F 0.879 0.017 0.815
F 0.399 0.980 0.782
F 0.881 0.499 0.778
F 0.410 0.537 0.852
F 0.521 0.499 0.270
F 0.128 0.507 0.941
F 0.312 0.221 0.241
F 0.139 0.486 0.129
F 0.803 0.505 0.964
F 0.862 0.988 0.298
F 0.245 0.186 0.056
F 0.922 0.673 0.292
F 0.199 0.841 0.262
F 0.476 0.520 0.075
F 0.033 0.035 0.149
F 0.571 0.225 0.146
F 0.082 0.993 0.684
F 0.485 0.003 0.404
F 0.513 0.499 0.652
F 0.990 0.349 0.334
F 0.005 0.748 0.518
F 0.536 0.210 0.567
F 0.536 0.730 0.523
F 0.022 0.209 0.512
F 0.219 0.488 0.497
F 0.777 0.465 0.580
F 0.274 0.976 0.537
F 0.781 0.984 0.536
K has 4 to 10 F at 2.47–3.03 Å (uncounted ones from 2.98); Mg has 5 or 6 F at 1.89–2.09 Å; Zn has 5 or 6 F at 1.91–2.21 Å; Sn has 4 or 5 F at 2.05–2.45 Å.
By those neighbours, the K polyhedra share corners, edges and faces with one another and form a three-dimensional network; the Mg polyhedra share corners with one another and form isolated groups; no two Zn share an anion; the Sn polyhedra share corners with one another and form isolated groups. All the bonds between cations and anions together form a three-dimensional network.
Volume 16.03 Å³/atom. Energy +86.4 meV/atom above DFT's lowest, where the learned potential had +79.5 above its own lowest of these.
On the final k-mesh, 3×3×2, the largest force is 0.042 eV/Å.
The gap is 3.89 eV, and direct.
The valence top lies at k = (0.000, 0.000, 0.500) in the calculated cell's axes, and is 49% F p, 32% Sn s and 13% Sn p. Its inverse masses along x, y and z are 1.39, 0.16 and 0.02 per electron mass.
The conduction bottom lies at k = (0.000, 0.000, 0.500) in the calculated cell's axes, and is 49% Sn p, 14% F p, 7% K s, 7% F s and 6% Zn s. Its inverse masses along x, y and z are 2.32, 0.18 and 0.02 per electron mass.
The relaxation and the bands in r²SCAN+rVV10 took 7171 s on 60 CPU cores (Intel(R) Xeon(R) Processor).
In our DFT code, on that code's own k-mesh, r²SCAN without rVV10 gives a gap of 3.92 eV and the hybrid with 39.9% exact exchange 6.63 eV. That share is 1/ε∞, with ε∞ = 2.51 from r²SCAN's linear response for S103, since this one's own ε∞ wasn't calculated. Adding the shift gives 6.59 eV.

F2-1, one ordering of polymorph F2, has 60 atoms in the cell that was calculated.
Its relaxation, from the learned potential's structure, with the volume in Å³/atom, the pressure in GPa, the largest force in eV/Å and the energy in meV/atom above the last step's:
15.205 +0.15 0.577 +0.91
14.903 +1.05 0.561 +1.06
15.083 -0.04 0.082 +0.02
15.067 +0.04 0.037 0.00
Relaxed:
P1; a 8.100, b 9.833, c 12.667, α 81.0, β 81.4, γ 65.7
K 0.432 0.389 0.891
K 0.110 0.232 0.467
K 0.930 0.389 0.884
K 0.604 0.237 0.465
K 0.381 0.619 0.606
K 0.727 0.765 0.031
K 0.879 0.625 0.608
K 0.199 0.761 0.029
K 0.782 0.962 0.285
K 0.158 0.002 0.745
K 0.296 0.938 0.311
K 0.659 0.004 0.746
Mg 0.826 0.070 0.959
Mg 0.767 0.315 0.679
Mg 0.045 0.696 0.819
Mg 0.547 0.690 0.819
Zn 0.267 0.316 0.680
Zn 0.991 0.935 0.532
Zn 0.494 0.931 0.535
Sn 0.627 0.419 0.139
Sn 0.320 0.061 0.996
Sn 0.096 0.438 0.156
Sn 0.197 0.577 0.355
Sn 0.731 0.574 0.358
F 0.471 0.544 0.381
F 0.462 0.061 0.403
F 0.229 0.435 0.533
F 0.363 0.444 0.106
F 0.581 0.081 0.952
F 0.570 0.735 0.461
F 0.438 0.881 0.886
F 0.626 0.755 0.241
F 0.616 0.254 0.252
F 0.789 0.201 0.821
F 0.571 0.578 0.964
F 0.723 0.263 0.029
F 0.932 0.891 0.877
F 0.062 0.592 0.964
F 0.865 0.934 0.087
F 0.795 0.693 0.819
F 0.517 0.318 0.680
F 0.172 0.301 0.030
F 0.382 0.121 0.620
F 0.067 0.077 0.947
F 0.296 0.693 0.819
F 0.751 0.433 0.538
F 0.523 0.805 0.677
F 0.156 0.502 0.755
F 0.874 0.126 0.613
F 0.026 0.803 0.673
F 0.295 0.189 0.842
F 0.746 0.925 0.540
F 0.899 0.691 0.388
F 0.657 0.503 0.751
F 0.188 0.239 0.247
F 0.017 0.311 0.684
F 0.237 0.940 0.541
F 0.191 0.753 0.238
F 0.956 0.063 0.397
F 0.148 0.737 0.458
K has 6 to 12 F at 2.53–3.10 Å (uncounted ones from 3.12); Mg has 6 F at 1.91–2.03 Å; Zn has 6 F at 1.92–2.21 Å; Sn has 3 or 5 F at 2.01–2.47 Å (uncounted ones from 2.49).
By those neighbours, the K polyhedra share corners, edges and faces with one another and form a three-dimensional network; the Mg polyhedra share corners with one another and form sheets; the Zn polyhedra share corners with one another and form chains; the Sn polyhedra share corners with one another and form isolated groups and chains. All the bonds between cations and anions together form a three-dimensional network.

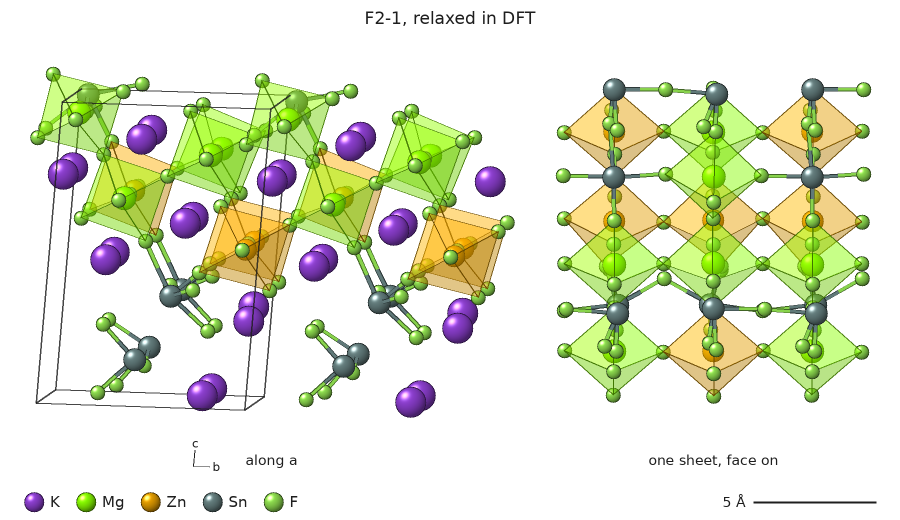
F2-1, relaxed in DFT, seen along a (left) and as one sheet, face on (right), with its conventional cell outlined. Polyhedra are drawn round Mg and Zn, and the bonds of K are left out.

Volume 15.07 Å³/atom. Energy +2.0 meV/atom above DFT's lowest, where the learned potential had +0.5 above its own lowest of these.
On the final k-mesh, 3×3×2, the largest force is 0.043 eV/Å.
The gap is 2.93 eV, and the smallest direct one 3.06 eV.
The valence top lies at k = (-0.333, 0.333, 0.000) in the calculated cell's axes, and is 47% F p, 33% Sn s and 15% Sn p. Its inverse masses along x, y and z are 0.51, 0.02 and 0.08 per electron mass.
The conduction bottom lies at k = (0.000, 0.000, 0.000) in the calculated cell's axes, and is 56% Sn p, 21% F p, 11% Sn s, 4% Sn d and 4% F s. Its inverse masses along x, y and z are -0.18, 0.09 and 0.00 per electron mass.
The relaxation and the bands in r²SCAN+rVV10 took 3494 s on 60 CPU cores (Intel(R) Xeon(R) Processor).
In our DFT code, on that code's own k-mesh, r²SCAN without rVV10 gives a gap of 2.96 eV and the hybrid with 39.9% exact exchange 5.39 eV. That share is 1/ε∞, with ε∞ = 2.51 from r²SCAN's linear response for S103, since this one's own ε∞ wasn't calculated. Adding the shift gives 5.36 eV.
The density of states per eV and atom, smeared by 0.1 eV, against the energy in eV from the valence top. An orbital's share counts only what lies in the atoms' spheres. Energies with no states are left out. Columns: total, F p, K s, K d, Zn d, Sn p.
-8.0: 0.02 0.01 0.00 0.00 0.00 0.00
-7.8: 0.15 0.07 0.00 0.00 0.00 0.00
-7.6: 0.16 0.08 0.00 0.00 0.00 0.00
-7.4: 0.03 0.01 0.00 0.00 0.00 0.00
-7.2: 0.14 0.06 0.00 0.00 0.00 0.00
-7.0: 0.10 0.05 0.00 0.00 0.00 0.00
-6.8: 0.08 0.04 0.00 0.00 0.00 0.00
-6.6: 0.10 0.05 0.00 0.00 0.02 0.00
-6.4: 0.15 0.08 0.00 0.00 0.04 0.00
-6.2: 0.23 0.11 0.00 0.00 0.06 0.00
-6.0: 0.34 0.19 0.00 0.00 0.07 0.01
-5.8: 0.47 0.26 0.00 0.00 0.09 0.02
-5.6: 0.54 0.30 0.00 0.00 0.11 0.02
-5.4: 0.61 0.32 0.00 0.00 0.14 0.01
-5.2: 0.88 0.42 0.00 0.00 0.26 0.01
-5.0: 0.95 0.49 0.00 0.00 0.24 0.01
-4.8: 0.85 0.47 0.00 0.00 0.18 0.01
-4.6: 0.83 0.53 0.00 0.00 0.11 0.01
-4.4: 0.99 0.66 0.01 0.00 0.09 0.01
-4.2: 1.01 0.71 0.01 0.00 0.06 0.01
-4.0: 1.01 0.72 0.01 0.00 0.06 0.01
-3.8: 1.02 0.72 0.01 0.00 0.06 0.01
-3.6: 1.17 0.85 0.00 0.00 0.07 0.00
-3.4: 1.45 1.08 0.01 0.01 0.08 0.00
-3.2: 1.94 1.45 0.00 0.01 0.12 0.00
-3.0: 1.65 1.25 0.00 0.01 0.11 0.00
-2.8: 1.18 0.89 0.00 0.00 0.09 0.00
-2.6: 0.66 0.48 0.00 0.00 0.08 0.00
-2.4: 0.79 0.56 0.00 0.00 0.09 0.00
-2.2: 0.39 0.27 0.00 0.00 0.03 0.00
-2.0: 0.19 0.10 0.00 0.00 0.04 0.01
-1.8: 0.16 0.08 0.00 0.00 0.06 0.00
-1.6: 0.09 0.05 0.00 0.00 0.04 0.00
-1.4: 0.13 0.06 0.00 0.00 0.03 0.00
-1.2: 0.14 0.06 0.00 0.00 0.03 0.01
-1.0: 0.06 0.02 0.00 0.00 0.01 0.00
-0.8: 0.09 0.03 0.00 0.00 0.00 0.01
-0.6: 0.10 0.03 0.00 0.00 0.00 0.01
-0.4: 0.13 0.04 0.00 0.00 0.00 0.01
-0.2: 0.06 0.02 0.00 0.00 0.00 0.01
0.0: 0.11 0.03 0.00 0.00 0.00 0.01
0.2: 0.01 0.00 0.00 0.00 0.00 0.00
2.8: 0.02 0.00 0.00 0.00 0.00 0.01
3.0: 0.09 0.01 0.00 0.00 0.00 0.03
3.2: 0.05 0.01 0.00 0.00 0.00 0.02
3.8: 0.01 0.00 0.00 0.00 0.00 0.00
4.0: 0.04 0.00 0.00 0.00 0.00 0.01
4.2: 0.07 0.01 0.00 0.00 0.00 0.02
4.4: 0.21 0.02 0.01 0.00 0.00 0.05
4.6: 0.14 0.02 0.01 0.00 0.00 0.04
4.8: 0.06 0.01 0.00 0.00 0.00 0.01
5.0: 0.13 0.02 0.01 0.00 0.00 0.03
5.2: 0.15 0.02 0.01 0.00 0.00 0.03
5.4: 0.18 0.02 0.01 0.00 0.00 0.04
5.6: 0.19 0.02 0.01 0.01 0.00 0.04
5.8: 0.18 0.02 0.01 0.01 0.00 0.04
6.0: 0.13 0.02 0.01 0.00 0.00 0.03
6.2: 0.16 0.02 0.01 0.00 0.00 0.04
6.4: 0.19 0.02 0.01 0.01 0.00 0.04
6.6: 0.14 0.02 0.01 0.01 0.00 0.03
6.8: 0.18 0.02 0.01 0.01 0.00 0.04
7.0: 0.15 0.02 0.01 0.01 0.00 0.03
7.2: 0.06 0.01 0.01 0.00 0.00 0.01
7.4: 0.12 0.01 0.01 0.01 0.00 0.02
7.6: 0.21 0.02 0.02 0.02 0.00 0.04
7.8: 0.16 0.02 0.02 0.01 0.00 0.03
8.0: 0.20 0.02 0.03 0.02 0.00 0.03
8.2: 0.23 0.02 0.03 0.03 0.00 0.02
8.4: 0.25 0.02 0.03 0.05 0.00 0.02
8.6: 0.35 0.03 0.04 0.09 0.00 0.03
8.8: 0.42 0.03 0.05 0.12 0.00 0.02
9.0: 0.54 0.04 0.05 0.17 0.00 0.02
9.2: 0.63 0.04 0.05 0.22 0.00 0.02
9.4: 0.59 0.04 0.04 0.22 0.00 0.02
9.6: 0.63 0.04 0.04 0.24 0.00 0.02
9.8: 0.61 0.04 0.04 0.24 0.00 0.02
10.0: 0.56 0.04 0.03 0.23 0.00 0.02
10.2: 0.53 0.04 0.03 0.23 0.00 0.02
10.4: 0.61 0.04 0.04 0.28 0.00 0.02
10.6: 0.73 0.05 0.04 0.36 0.00 0.02
10.8: 0.84 0.06 0.04 0.44 0.00 0.02
11.0: 0.84 0.06 0.04 0.47 0.00 0.02

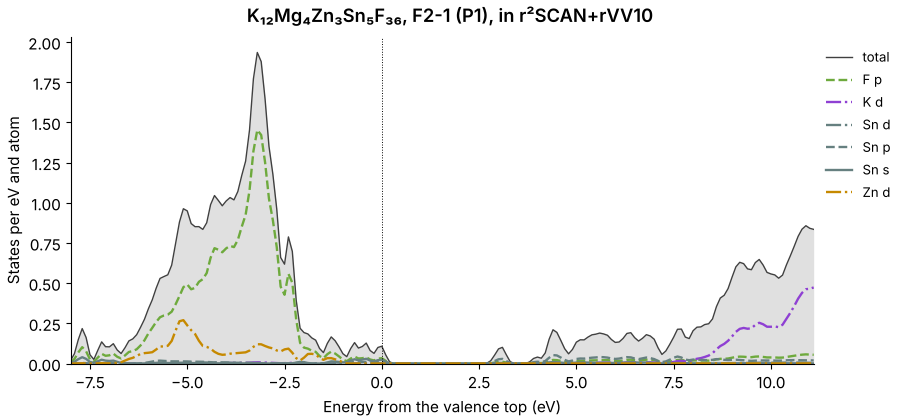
Density of states of F2-1, smeared by 0.1 eV. The gap on the k-mesh is 2.93 eV. The valence top has most weight on F p, and the conduction bottom on Sn p. No bands along a path were calculated for this cell of 60 atoms.

F2-25, an ordering of polymorph F2, has 60 atoms in the cell that was calculated.
Relaxed:
P1; a 8.123, b 9.848, c 12.656, α 81.0, β 81.4, γ 65.7
K 0.434 0.391 0.889
K 0.111 0.230 0.466
K 0.927 0.390 0.883
K 0.606 0.237 0.465
K 0.383 0.618 0.606
K 0.726 0.768 0.031
K 0.878 0.624 0.608
K 0.198 0.763 0.030
K 0.781 0.963 0.286
K 0.157 0.001 0.745
K 0.294 0.938 0.311
K 0.660 0.003 0.746
Mg 0.825 0.072 0.961
Mg 0.546 0.692 0.820
Mg 0.268 0.312 0.681
Mg 0.993 0.932 0.532
Zn 0.770 0.312 0.677
Zn 0.046 0.694 0.818
Zn 0.493 0.933 0.536
Sn 0.625 0.421 0.139
Sn 0.318 0.064 0.995
Sn 0.098 0.437 0.155
Sn 0.197 0.575 0.359
Sn 0.728 0.577 0.356
F 0.467 0.548 0.385
F 0.462 0.061 0.403
F 0.231 0.433 0.539
F 0.363 0.445 0.106
F 0.580 0.083 0.953
F 0.572 0.735 0.463
F 0.437 0.882 0.887
F 0.624 0.761 0.241
F 0.612 0.257 0.252
F 0.788 0.201 0.823
F 0.571 0.578 0.965
F 0.723 0.265 0.030
F 0.930 0.894 0.878
F 0.060 0.593 0.968
F 0.866 0.936 0.088
F 0.791 0.693 0.820
F 0.511 0.315 0.679
F 0.172 0.305 0.026
F 0.381 0.122 0.619
F 0.065 0.080 0.947
F 0.301 0.693 0.820
F 0.756 0.431 0.535
F 0.522 0.807 0.677
F 0.159 0.495 0.755
F 0.879 0.116 0.611
F 0.026 0.803 0.670
F 0.297 0.190 0.838
F 0.750 0.924 0.538
F 0.898 0.690 0.387
F 0.656 0.506 0.750
F 0.190 0.236 0.243
F 0.027 0.307 0.684
F 0.234 0.939 0.540
F 0.195 0.748 0.239
F 0.959 0.059 0.399
F 0.140 0.740 0.461
K has 6 to 12 F at 2.53–3.08 Å (uncounted ones from 3.14); Mg has 6 F at 1.90–2.14 Å; Zn has 6 F at 1.92–2.10 Å; Sn has 3 or 5 F at 2.01–2.47 Å (uncounted ones from 2.48).
By those neighbours, the K polyhedra share corners, edges and faces with one another and form a three-dimensional network; no two Mg share an anion; no two Zn share an anion; the Sn polyhedra share corners with one another and form isolated groups and chains. All the bonds between cations and anions together form a three-dimensional network.
Volume 15.12 Å³/atom. Energy +3.5 meV/atom above DFT's lowest, where the learned potential had +2.0 above its own lowest of these.
On the final k-mesh, 3×3×2, the largest force is 0.026 eV/Å.
The gap is 2.92 eV, and the smallest direct one 3.05 eV.
The valence top lies at k = (0.333, 0.000, 0.000) in the calculated cell's axes, and is 47% F p, 33% Sn s and 14% Sn p. Its inverse masses along x, y and z are 0.53, 0.01 and 0.06 per electron mass.
The conduction bottom lies at k = (0.000, 0.000, 0.000) in the calculated cell's axes, and is 56% Sn p, 22% F p, 11% Sn s, 4% Sn d and 4% F s. Its inverse masses along x, y and z are -0.02, 0.07 and 0.01 per electron mass.
The relaxation and the bands in r²SCAN+rVV10 took 23775 s on 60 CPU cores (AMD EPYC).
In our DFT code, on that code's own k-mesh, r²SCAN without rVV10 gives a gap of 2.95 eV and the hybrid with 39.9% exact exchange 5.38 eV. That share is 1/ε∞, with ε∞ = 2.51 from r²SCAN's linear response for S103, since this one's own ε∞ wasn't calculated. Adding the shift gives 5.35 eV.
